# The search for the structures of CeCr2AgO8

The nominal charges in CeCr2AgO8 are Ce +3, Cr +6, Ag +1 and O -2. A search relaxed 30183 starts, in cells of up to 60 atoms, and found 2666 distinct states, numbered from the lowest. These energies come from a learned interatomic potential, not from DFT, and are for static structures at zero pressure. They are in meV per atom above the lowest state. A structure is given by its space group, its conventional cell in Å and degrees, and one atom of each site, with its Wyckoff position and fractional coordinates. Wave vectors and meshes refer to the primitive cell that was calculated, which isn't always the one printed. An atom's neighbours are those within 1.2 times the distance of its nearest, with each distance scaled by the two atoms' covalent radii, and any within the sum of those radii.

## The course of the search

Of the states, 36 lie within 5 meV/atom of the lowest, 72 within 10, 256 within 25, 857 within 50 and 2215 within 100. After the first search, 3 more lineages each began from starts of their own, and then all were merged. Before the merger the first search ended at 0.0 meV/atom, and the others at 0.0, 0.0 and 0.0. Of the single starts from known types or random cells, 10 relaxed straight to the lowest state, or were merged with one that did; a search can also get there by changing other states. Within 50 meV/atom of it, starts reached 855 states, 565 of them only once and 85 twice. By the Chao1 estimate about 1853 more in that range were missed.

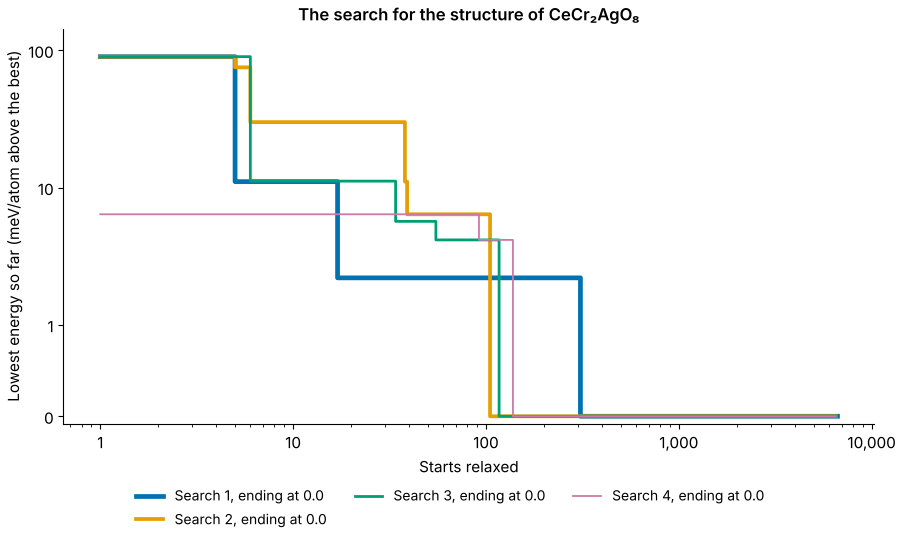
The lowest energy against the number of starts in 4 independent searches, which ended at 0.0, 0.0, 0.0 and 0.0 meV/atom above the lowest state. They were then merged, and 3,960 more starts, not shown, found nothing lower. The energy axis is linear up to 1 meV/atom and logarithmic above.

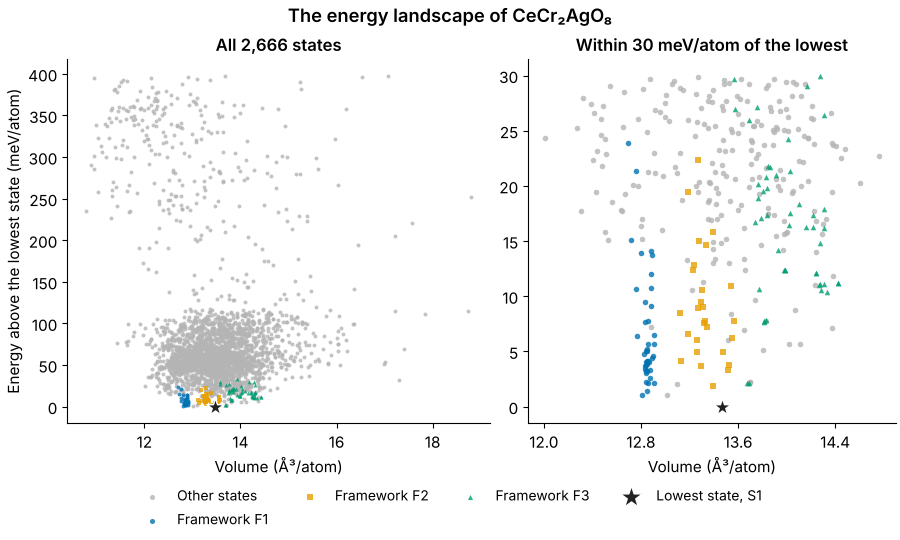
The energy and volume of the 2,666 states that the search relaxed fully, of which 339 lie within 30 meV/atom of the lowest. The lowest, S1, has space group P-1 and 13.47 Å³/atom. Only the lower starts were followed to the end, so high states are under-counted. A framework's colour marks any state that loosely matches its geometry, in a cell of any size.

## The low-lying structures

S1, with 24 atoms in the cell that was calculated:
P-1; a 5.759, b 6.848, c 8.324, α 91.9, β 96.0, γ 97.6
Ce 2i 0.662 0.688 0.704
Cr 2i 0.210 0.810 0.477
Cr 2i 0.258 0.670 0.942
Ag 2i 0.188 0.154 0.833
O 2i 0.038 0.801 0.897
O 2i 0.178 0.957 0.325
O 2i 0.520 0.809 0.952
O 2i 0.771 0.438 0.888
O 2i 0.276 0.510 0.792
O 2i 0.388 0.642 0.443
O 2i 0.342 0.931 0.640
O 2i 0.050 0.298 0.488
Ce has 9 O at 2.41–2.67 Å; Cr has 4 O at 1.63–1.68 Å; Ag has 6 O at 2.31–2.75 Å.
Volume 13.47 Å³/atom. Energy 0.0 meV/atom.
By those neighbours, the Ce polyhedra share edges with one another and form isolated groups; no two Cr share an anion; the Ag polyhedra share edges with one another and form isolated groups. All the bonds between cations and anions together form a three-dimensional network.

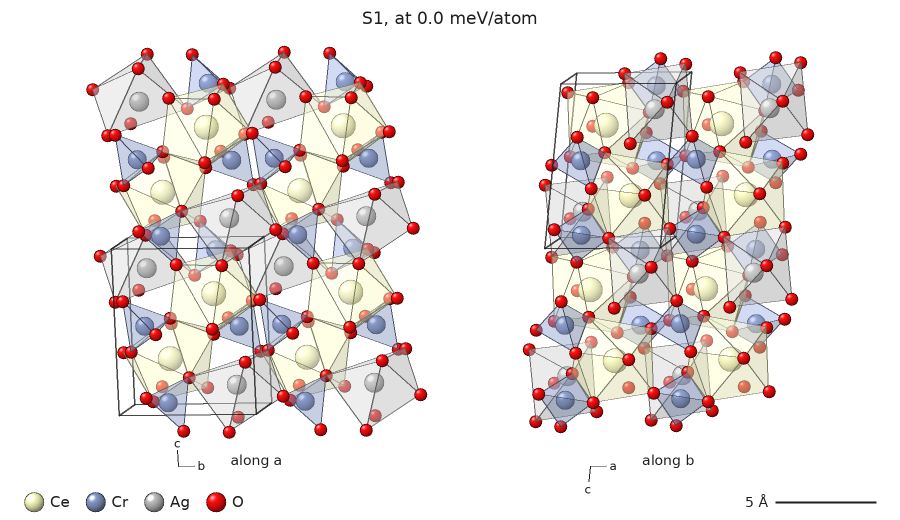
S1, at 0.0 meV/atom, seen along a (left) and along b (right), with its conventional cell outlined. Polyhedra are drawn round Ce, Cr and Ag.

S2, with 24 atoms in the cell that was calculated:
P-1; a 6.881, b 6.968, c 7.225, α 89.4, β 89.4, γ 62.6
Ce 2i 0.001 0.250 0.867
Cr 2i 0.498 0.753 0.882
Cr 2i 0.002 0.750 0.630
Ag 2i 0.498 0.251 0.618
O 2i 0.132 0.270 0.553
O 2i 0.257 0.654 0.570
O 2i 0.513 0.890 0.706
O 2i 0.899 0.007 0.687
O 2i 0.361 0.229 0.942
O 2i 0.988 0.610 0.819
O 2i 0.228 0.865 0.944
O 2i 0.608 0.495 0.821
Ce has 8 O at 2.46–2.49 Å; Cr has 4 O at 1.62–1.70 Å; Ag has 8 O at 2.46–2.62 Å.
Volume 12.81 Å³/atom. Energy +1.0 meV/atom.
By those neighbours, the Ce polyhedra share edges with one another and form chains; no two Cr share an anion; the Ag polyhedra share edges with one another and form chains. All the bonds between cations and anions together form a three-dimensional network.

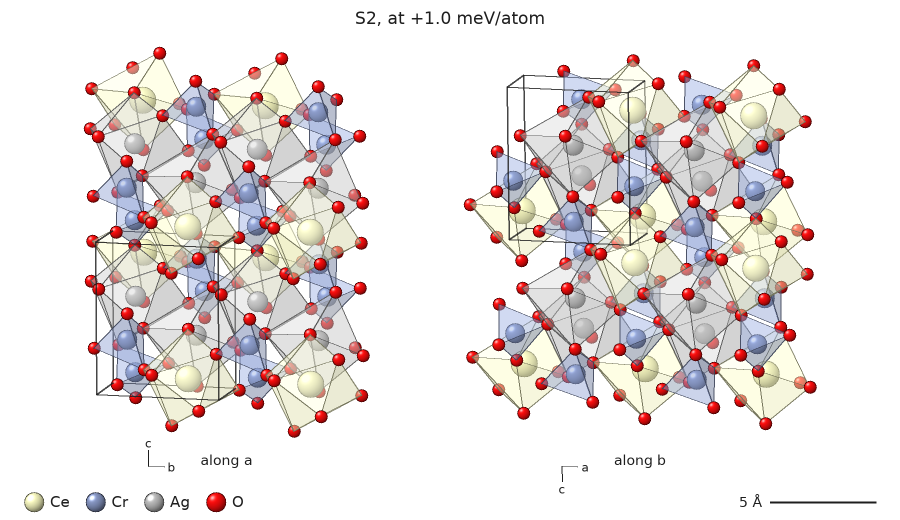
S2, at +1.0 meV/atom, seen along a (left) and along b (right), with its conventional cell outlined. Polyhedra are drawn round Ce, Cr and Ag.

S3, with 24 atoms in the cell that was calculated:
P-1; a 6.666, b 6.799, c 7.737, α 101.8, β 112.1, γ 95.4
Ce 2i 0.265 0.576 0.220
Cr 2i 0.289 0.062 0.271
Cr 2i 0.170 0.584 0.696
Ag 2i 0.279 0.189 0.851
O 2i 0.602 0.112 0.833
O 2i 0.435 0.498 0.775
O 2i 0.478 0.219 0.467
O 2i 0.120 0.916 0.322
O 2i 0.777 0.177 0.246
O 2i 0.883 0.499 0.106
O 2i 0.863 0.503 0.561
O 2i 0.833 0.799 0.877
Ce has 8 O at 2.10–2.68 Å; Cr has 4 or 5 O at 1.57–1.88 Å, not counting any longer bonds; Ag has 6 O at 2.31–2.53 Å.
Volume 13.02 Å³/atom. Energy +1.0 meV/atom.
By those neighbours, the Ce polyhedra share edges with one another and form isolated groups; the Cr polyhedra share edges with one another and form isolated groups; no two Ag share an anion. All the bonds between cations and anions together form a three-dimensional network.

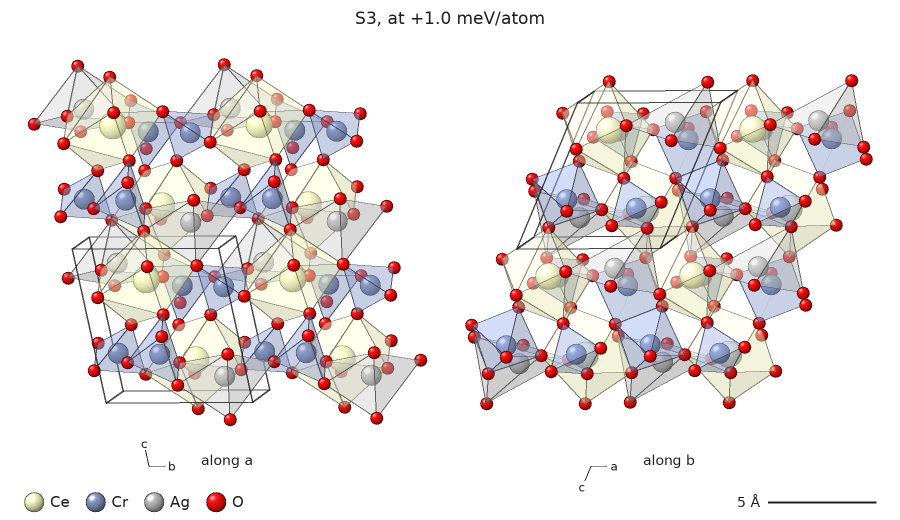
S3, at +1.0 meV/atom, seen along a (left) and along b (right), with its conventional cell outlined. Polyhedra are drawn round Ce, Cr and Ag.

S4, with 36 atoms in the cell that was calculated:
P1; a 6.887, b 7.226, c 10.053, α 110.8, β 97.8, γ 90.5
Ce 0.005 0.008 0.001
Ce 0.826 0.904 0.331
Ce 0.667 0.334 0.667
Cr 0.330 0.152 0.330
Cr 0.163 0.090 0.671
Cr 0.665 0.833 0.663
Cr 0.506 0.752 0.996
Cr 0.999 0.501 0.004
Cr 0.834 0.408 0.335
Ag 0.331 0.654 0.333
Ag 0.169 0.587 0.668
Ag 0.500 0.252 0.000
O 0.393 0.177 0.732
O 0.132 0.945 0.499
O 0.097 0.958 0.764
O 0.023 0.280 0.688
O 0.724 0.976 0.569
O 0.802 0.642 0.648
O 0.358 0.301 0.501
O 0.098 0.053 0.257
O 0.735 0.858 0.074
O 0.500 0.605 0.826
O 0.446 0.622 0.087
O 0.354 0.930 0.004
O 0.056 0.645 0.918
O 0.148 0.320 0.995
O 0.695 0.979 0.834
O 0.440 0.748 0.604
O 0.056 0.501 0.401
O 0.820 0.265 0.164
O 0.772 0.264 0.427
O 0.691 0.595 0.346
O 0.391 0.279 0.237
O 0.474 0.966 0.317
O 0.004 0.639 0.175
O 0.778 0.393 0.927
Ce has 8 O at 2.45–2.50 Å; Cr has 4 O at 1.61–1.70 Å; Ag has 8 O at 2.46–2.69 Å.
Volume 12.85 Å³/atom. Energy +1.4 meV/atom.
By those neighbours, the Ce polyhedra share edges with one another and form isolated groups; no two Cr share an anion; the Ag polyhedra share edges with one another and form isolated groups. All the bonds between cations and anions together form a three-dimensional network.

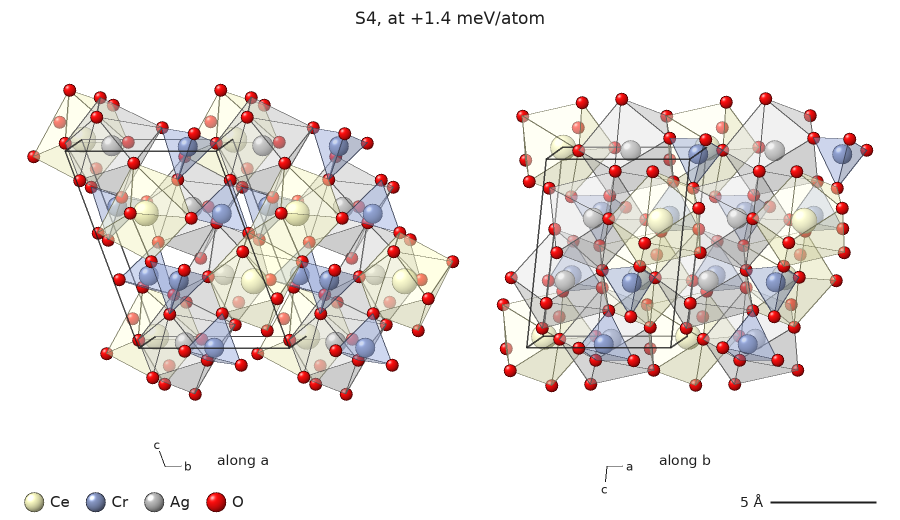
S4, at +1.4 meV/atom, seen along a (left) and along b (right), with its conventional cell outlined. Polyhedra are drawn round Ce, Cr and Ag.

S5, with 48 atoms in the cell that was calculated:
P-1; a 8.354, b 9.761, c 9.805, α 94.1, β 113.7, γ 113.8
Ce 2i 0.781 0.418 0.257
Ce 2i 0.264 0.998 0.658
Cr 2i 0.786 0.667 0.499
Cr 2i 0.193 0.808 0.983
Cr 2i 0.704 0.754 0.087
Cr 2i 0.296 0.768 0.423
Ag 2i 0.232 0.093 0.224
Ag 2i 0.732 0.508 0.840
O 2i 0.218 0.898 0.390
O 2i 0.766 0.613 0.113
O 2i 0.889 0.931 0.185
O 2i 0.124 0.593 0.307
O 2i 0.556 0.741 0.160
O 2i 0.495 0.813 0.404
O 2i 0.230 0.831 0.826
O 2i 0.725 0.655 0.636
O 2i 0.888 0.854 0.493
O 2i 0.162 0.630 0.980
O 2i 0.956 0.610 0.523
O 2i 0.993 0.815 0.961
O 2i 0.602 0.547 0.331
O 2i 0.384 0.938 0.144
O 2i 0.583 0.736 0.899
O 2i 0.351 0.776 0.609
Ce has 9 O at 2.42–2.62 Å; Cr has 4 O at 1.61–1.70 Å; Ag has 7 or 8 O at 2.40–2.91 Å (uncounted ones from 2.92).
Volume 13.40 Å³/atom. Energy +1.9 meV/atom.
By those neighbours, the Ce polyhedra share edges with one another and form chains; no two Cr share an anion; the Ag polyhedra share corners and edges with one another and form isolated groups. All the bonds between cations and anions together form a three-dimensional network.

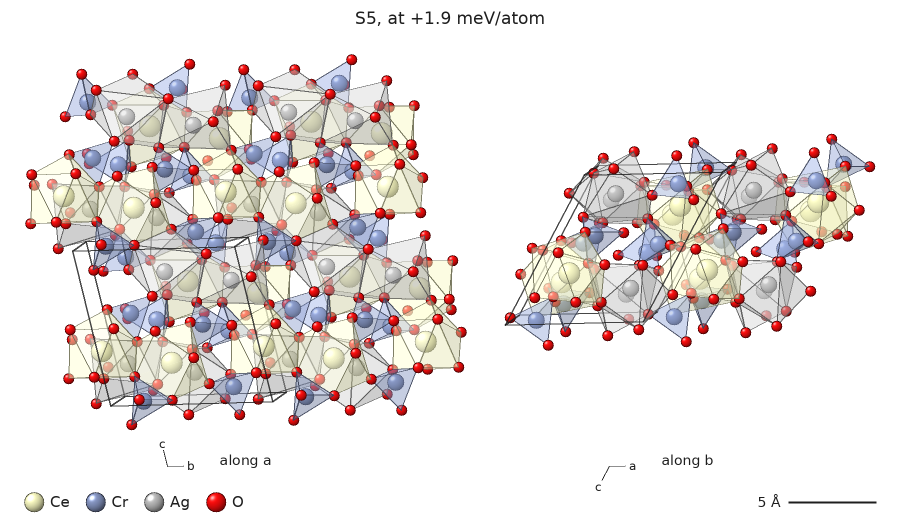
S5, at +1.9 meV/atom, seen along a (left) and along b (right), with its conventional cell outlined. Polyhedra are drawn round Ce, Cr and Ag.

S6, with 24 atoms in the cell that was calculated:
P-1; a 6.797, b 6.944, c 7.622, α 102.0, β 112.7, γ 98.3
Ce 2i 0.274 0.538 0.220
Cr 2i 0.275 0.075 0.277
Cr 2i 0.175 0.572 0.703
Ag 2i 0.276 0.155 0.803
O 2i 0.516 0.743 0.548
O 2i 0.419 0.467 0.779
O 2i 0.106 0.004 0.366
O 2i 0.731 0.191 0.215
O 2i 0.900 0.520 0.116
O 2i 0.357 0.873 0.198
O 2i 0.869 0.525 0.561
O 2i 0.835 0.817 0.904
Ce has 7 O at 2.09–2.38 Å; Cr has 4 or 5 O at 1.57–1.87 Å, not counting any longer bonds; Ag has 6 O at 2.32–2.77 Å.
Volume 13.10 Å³/atom. Energy +2.0 meV/atom.
By those neighbours, the Ce polyhedra share edges with one another and form isolated groups; the Cr polyhedra share edges with one another and form isolated groups; no two Ag share an anion. All the bonds between cations and anions together form a three-dimensional network.

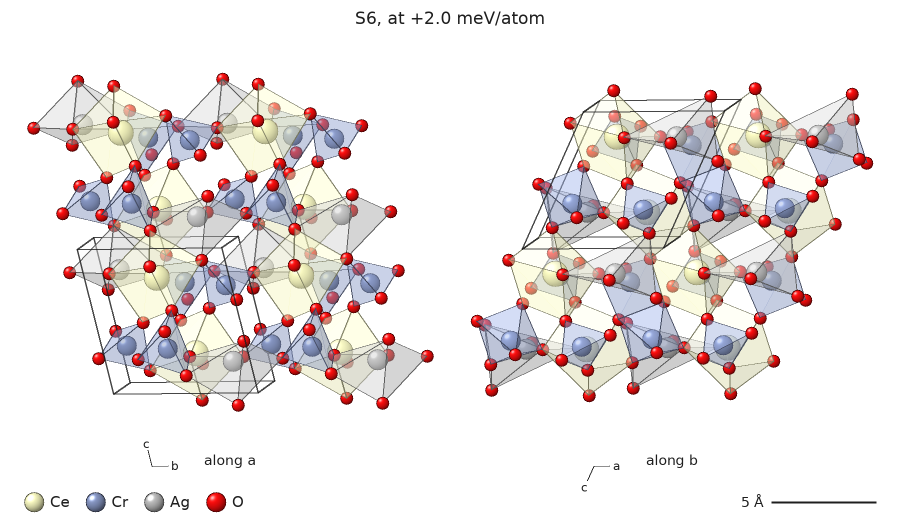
S6, at +2.0 meV/atom, seen along a (left) and along b (right), with its conventional cell outlined. Polyhedra are drawn round Ce, Cr and Ag.

S7, with 24 atoms in the cell that was calculated:
P-1; a 5.925, b 5.962, c 9.812, α 84.5, β 88.0, γ 72.1
Ce 2i 0.198 0.690 0.057
Cr 2i 0.582 0.055 0.192
Cr 2i 0.980 0.436 0.303
Ag 2i 0.345 0.780 0.445
O 2i 0.108 0.175 0.372
O 2i 0.630 0.082 0.348
O 2i 0.414 0.888 0.162
O 2i 0.730 0.548 0.380
O 2i 0.950 0.441 0.128
O 2i 0.487 0.339 0.096
O 2i 0.855 0.976 0.097
O 2i 0.155 0.609 0.302
Ce has 8 O at 2.27–2.43 Å; Cr has 4 O at 1.60–1.79 Å; Ag has 5 O at 2.29–2.61 Å.
Volume 13.68 Å³/atom. Energy +2.1 meV/atom.
By those neighbours, the Ce polyhedra share edges with one another and form sheets; no two Cr share an anion; the Ag polyhedra share edges with one another and form isolated groups. All the bonds between cations and anions together form a three-dimensional network.

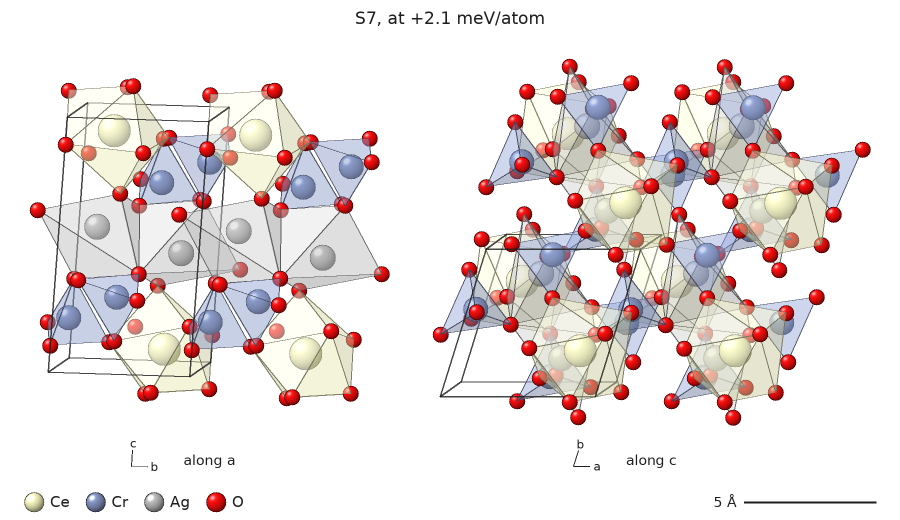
S7, at +2.1 meV/atom, seen along a (left) and along c (right), with its conventional cell outlined. Polyhedra are drawn round Ce, Cr and Ag.

S8, with 48 atoms in the cell that was calculated:
P-1; a 6.888, b 10.003, c 10.036, α 69.7, β 83.0, γ 72.1
Ce 2i 0.282 0.398 0.565
Ce 2i 0.530 0.666 0.053
Cr 2i 0.657 0.291 0.309
Cr 2i 0.599 0.970 0.187
Cr 2i 0.910 0.526 0.813
Cr 2i 0.162 0.777 0.317
Ag 2i 0.034 0.148 0.070
Ag 2i 0.220 0.088 0.442
O 2i 0.565 0.397 0.143
O 2i 0.302 0.889 0.898
O 2i 0.689 0.867 0.349
O 2i 0.937 0.367 0.591
O 2i 0.589 0.401 0.414
O 2i 0.901 0.223 0.298
O 2i 0.647 0.858 0.091
O 2i 0.355 0.044 0.201
O 2i 0.811 0.626 0.657
O 2i 0.556 0.155 0.380
O 2i 0.854 0.634 0.914
O 2i 0.163 0.452 0.789
O 2i 0.056 0.872 0.165
O 2i 0.809 0.390 0.889
O 2i 0.128 0.886 0.409
O 2i 0.413 0.702 0.285
Ce has 8 O at 2.43–2.52 Å; Cr has 4 O at 1.61–1.71 Å; Ag has 8 O at 2.42–2.66 Å.
Volume 12.86 Å³/atom. Energy +2.1 meV/atom.
By those neighbours, the Ce polyhedra share edges with one another and form sheets; no two Cr share an anion; the Ag polyhedra share edges with one another and form sheets. All the bonds between cations and anions together form a three-dimensional network.

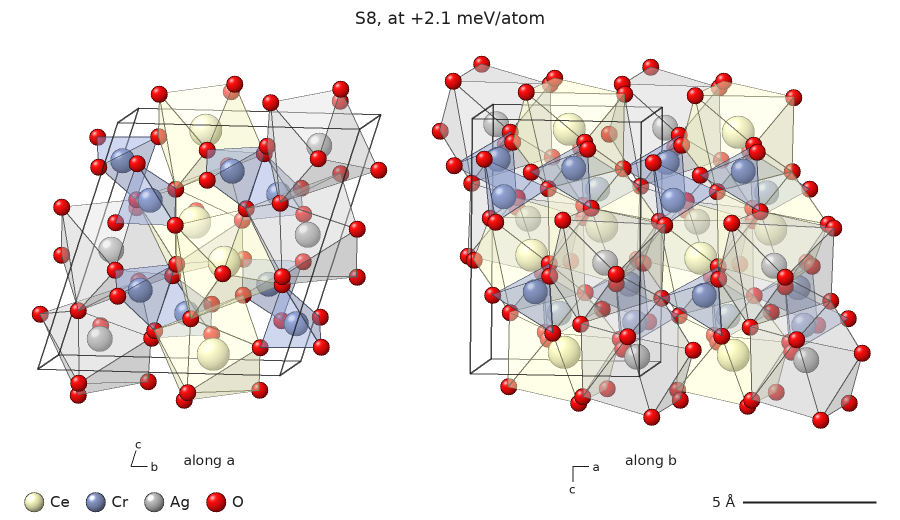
S8, at +2.1 meV/atom, seen along a (left) and along b (right), with its conventional cell outlined. Polyhedra are drawn round Ce, Cr and Ag.

S9, with 48 atoms in the cell that was calculated:
P-1; a 5.943, b 5.948, c 19.609, α 85.9, β 86.3, γ 72.0
Ce 2i 0.330 0.284 0.221
Ce 2i 0.719 0.670 0.279
Cr 2i 0.956 0.910 0.154
Cr 2i 0.566 0.521 0.099
Cr 2i 0.486 0.430 0.401
Cr 2i 0.095 0.043 0.346
Ag 2i 0.212 0.167 0.028
Ag 2i 0.841 0.782 0.472
O 2i 0.823 0.400 0.064
O 2i 0.915 0.876 0.076
O 2i 0.127 0.073 0.169
O 2i 0.446 0.775 0.060
O 2i 0.576 0.536 0.186
O 2i 0.679 0.998 0.202
O 2i 0.042 0.629 0.201
O 2i 0.394 0.345 0.099
O 2i 0.374 0.959 0.299
O 2i 0.467 0.425 0.314
O 2i 0.661 0.603 0.401
O 2i 0.005 0.321 0.298
O 2i 0.132 0.081 0.424
O 2i 0.232 0.548 0.440
O 2i 0.609 0.172 0.436
O 2i 0.931 0.871 0.331
Ce has 8 O at 2.26–2.43 Å; Cr has 4 O at 1.60–1.79 Å; Ag has 5 O at 2.28–2.67 Å.
Volume 13.69 Å³/atom. Energy +2.1 meV/atom.
By those neighbours, the Ce polyhedra share edges with one another and form sheets; no two Cr share an anion; the Ag polyhedra share edges with one another and form isolated groups. All the bonds between cations and anions together form a three-dimensional network.

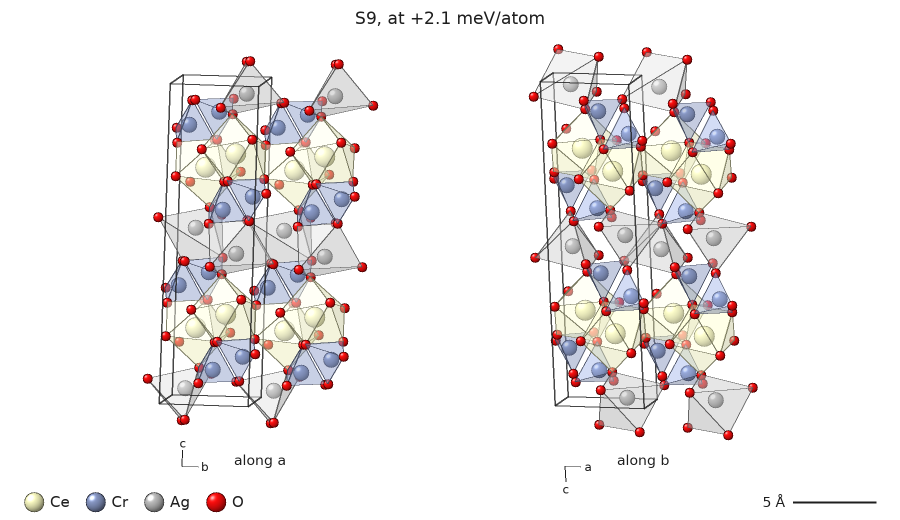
S9, at +2.1 meV/atom, seen along a (left) and along b (right), with its conventional cell outlined. Polyhedra are drawn round Ce, Cr and Ag.

S10, with 24 atoms in the cell that was calculated:
P-1; a 5.084, b 6.912, c 10.098, α 71.7, β 75.5, γ 68.6
Ce 2i 0.871 0.559 0.196
Cr 2i 0.608 0.190 0.065
Cr 2i 0.364 0.313 0.438
Ag 2i 0.126 0.932 0.324
O 2i 0.275 0.359 0.041
O 2i 0.419 0.547 0.350
O 2i 0.674 0.135 0.453
O 2i 0.824 0.684 0.402
O 2i 0.747 0.259 0.165
O 2i 0.190 0.793 0.091
O 2i 0.592 0.946 0.140
O 2i 0.184 0.261 0.342
Ce has 8 O at 2.42–2.51 Å; Cr has 4 O at 1.62–1.69 Å; Ag has 8 O at 2.46–2.74 Å.
Volume 12.91 Å³/atom. Energy +2.2 meV/atom.
By those neighbours, the Ce polyhedra share edges with one another and form isolated groups; no two Cr share an anion; the Ag polyhedra share edges with one another and form isolated groups. All the bonds between cations and anions together form a three-dimensional network.

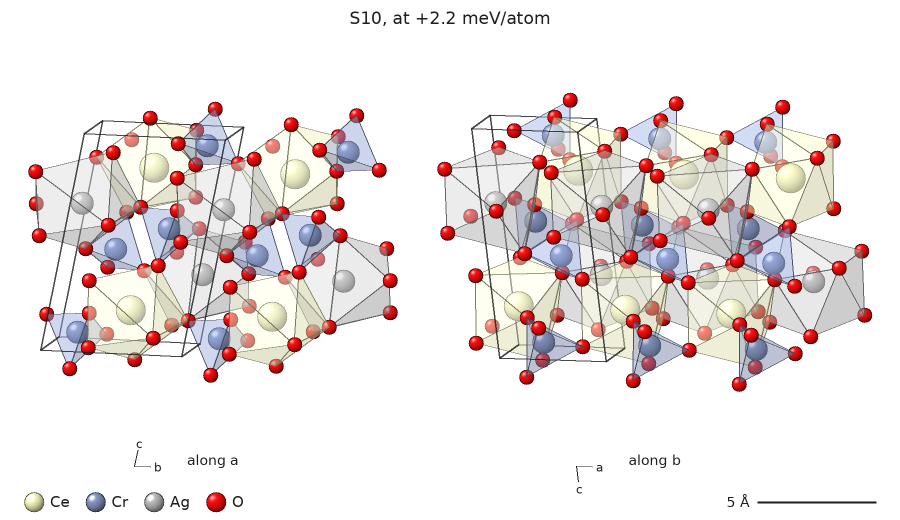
S10, at +2.2 meV/atom, seen along a (left) and along b (right), with its conventional cell outlined. Polyhedra are drawn round Ce, Cr and Ag.

S11, with 24 atoms in the cell that was calculated:
P-1; a 5.939, b 5.956, c 9.806, α 85.2, β 86.8, γ 72.0
Ce 2i 0.805 0.308 0.943
Cr 2i 0.427 0.938 0.809
Cr 2i 0.033 0.553 0.697
Ag 2i 0.676 0.205 0.557
O 2i 0.287 0.437 0.622
O 2i 0.384 0.906 0.652
O 2i 0.594 0.106 0.839
O 2i 0.910 0.811 0.625
O 2i 0.053 0.558 0.872
O 2i 0.150 0.021 0.903
O 2i 0.517 0.657 0.904
O 2i 0.859 0.379 0.699
Ce has 8 O at 2.27–2.43 Å; Cr has 4 O at 1.60–1.79 Å; Ag has 5 O at 2.28–2.70 Å.
Volume 13.69 Å³/atom. Energy +2.2 meV/atom.
By those neighbours, the Ce polyhedra share edges with one another and form sheets; no two Cr share an anion; the Ag polyhedra share edges with one another and form isolated groups. All the bonds between cations and anions together form a three-dimensional network.

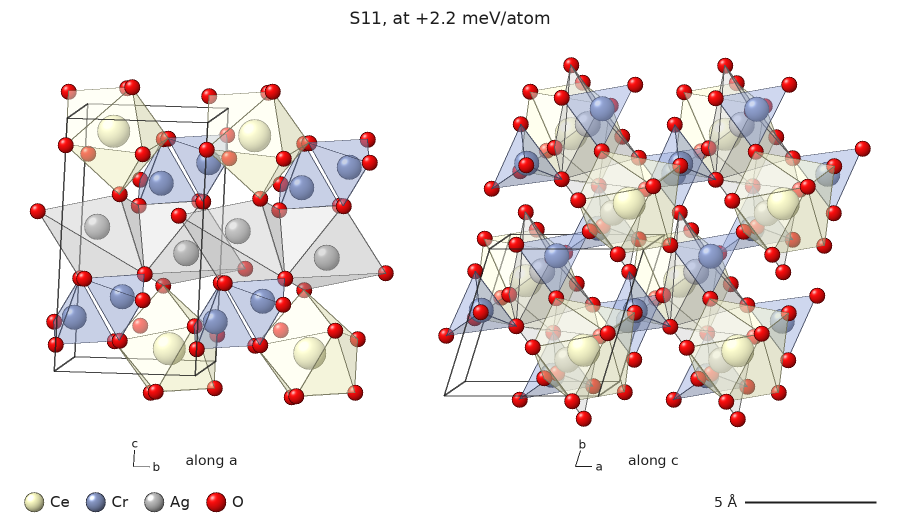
S11, at +2.2 meV/atom, seen along a (left) and along c (right), with its conventional cell outlined. Polyhedra are drawn round Ce, Cr and Ag.

S12, with 24 atoms in the cell that was calculated:
P-1; a 5.945, b 5.952, c 9.804, α 85.7, β 86.3, γ 72.0
Ce 2i 0.194 0.693 0.557
Cr 2i 0.570 0.065 0.691
Cr 2i 0.961 0.452 0.803
Ag 2i 0.316 0.803 0.943
O 2i 0.084 0.195 0.875
O 2i 0.610 0.099 0.848
O 2i 0.403 0.897 0.661
O 2i 0.707 0.569 0.877
O 2i 0.946 0.444 0.628
O 2i 0.482 0.345 0.596
O 2i 0.848 0.980 0.596
O 2i 0.134 0.627 0.801
Ce has 8 O at 2.27–2.43 Å; Cr has 4 O at 1.60–1.79 Å; Ag has 4 O at 2.28–2.39 Å.
Volume 13.70 Å³/atom. Energy +2.2 meV/atom.
By those neighbours, the Ce polyhedra share edges with one another and form sheets; no two Cr share an anion; no two Ag share an anion. All the bonds between cations and anions together form a three-dimensional network.

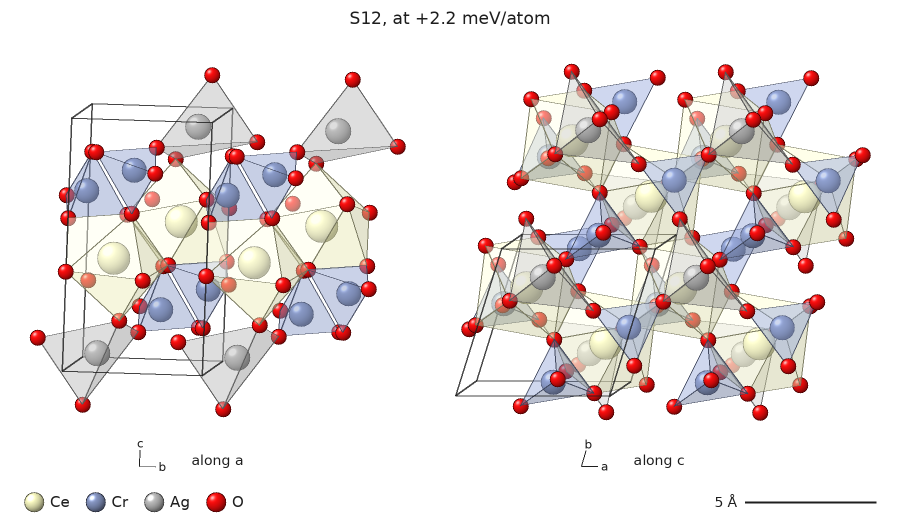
S12, at +2.2 meV/atom, seen along a (left) and along c (right), with its conventional cell outlined. Polyhedra are drawn round Ce, Cr and Ag.

S13, with 24 atoms in the cell that was calculated:
C2/m; a 9.624, b 6.996, c 9.802, α 90.0, β 95.0, γ 90.0
Ce 4i 0.694 0.000 0.443
Cr 4i 0.067 0.000 0.309
Cr 4i 0.456 0.000 0.197
Ag 4i 0.809 0.000 0.057
O 8j 0.388 0.188 0.124
O 4i 0.104 0.000 0.152
O 4i 0.900 0.000 0.338
O 4i 0.445 0.000 0.372
O 8j 0.663 0.317 0.404
O 4i 0.630 0.000 0.199
Ce has 8 O at 2.27–2.43 Å; Cr has 4 O at 1.60–1.79 Å; Ag has 4 O at 2.28–2.39 Å.
Volume 13.70 Å³/atom. Energy +2.2 meV/atom.
By those neighbours, the Ce polyhedra share edges with one another and form sheets; no two Cr share an anion; no two Ag share an anion. All the bonds between cations and anions together form a three-dimensional network.

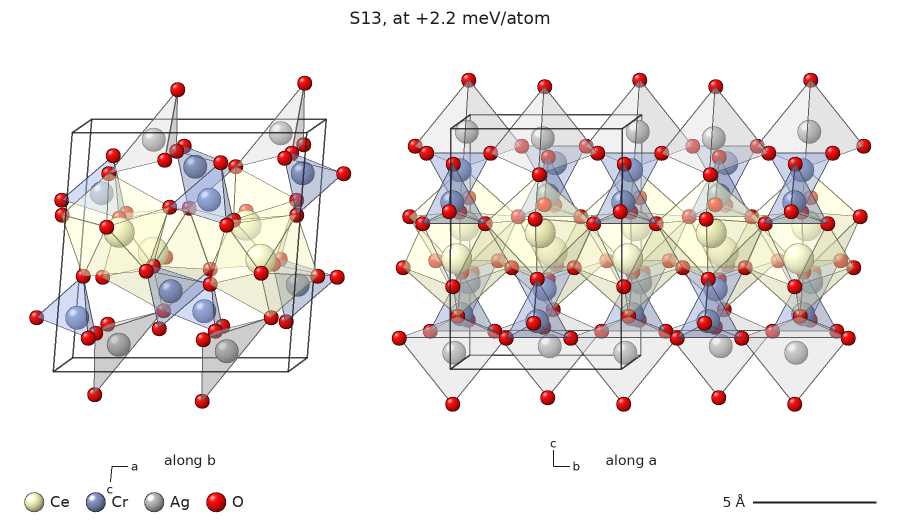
S13, at +2.2 meV/atom, seen along b (left) and along a (right), with its conventional cell outlined. Polyhedra are drawn round Ce, Cr and Ag.

S14, with 48 atoms in the cell that was calculated:
P-1; a 6.900, b 10.033, c 10.085, α 69.1, β 71.1, γ 82.2
Ce 2i 0.651 0.313 0.788
Ce 2i 0.599 0.188 0.463
Cr 2i 0.217 0.444 0.595
Cr 2i 0.282 0.567 0.905
Cr 2i 0.967 0.933 0.349
Cr 2i 0.533 0.056 0.159
Ag 2i 0.841 0.688 0.727
Ag 2i 0.911 0.813 0.026
O 2i 0.310 0.608 0.485
O 2i 0.560 0.859 0.982
O 2i 0.186 0.410 0.000
O 2i 0.934 0.144 0.513
O 2i 0.283 0.342 0.490
O 2i 0.967 0.458 0.663
O 2i 0.239 0.663 0.017
O 2i 0.532 0.543 0.826
O 2i 0.062 0.089 0.250
O 2i 0.316 0.372 0.732
O 2i 0.438 0.890 0.266
O 2i 0.183 0.656 0.766
O 2i 0.028 0.832 0.241
O 2i 0.711 0.957 0.423
O 2i 0.479 0.153 0.269
O 2i 0.778 0.038 0.091
Ce has 8 O at 2.41–2.51 Å; Cr has 4 O at 1.61–1.71 Å; Ag has 8 O at 2.47–2.71 Å.
Volume 12.85 Å³/atom. Energy +2.3 meV/atom.
By those neighbours, the Ce polyhedra share edges with one another and form isolated groups; no two Cr share an anion; the Ag polyhedra share edges with one another and form isolated groups. All the bonds between cations and anions together form a three-dimensional network.

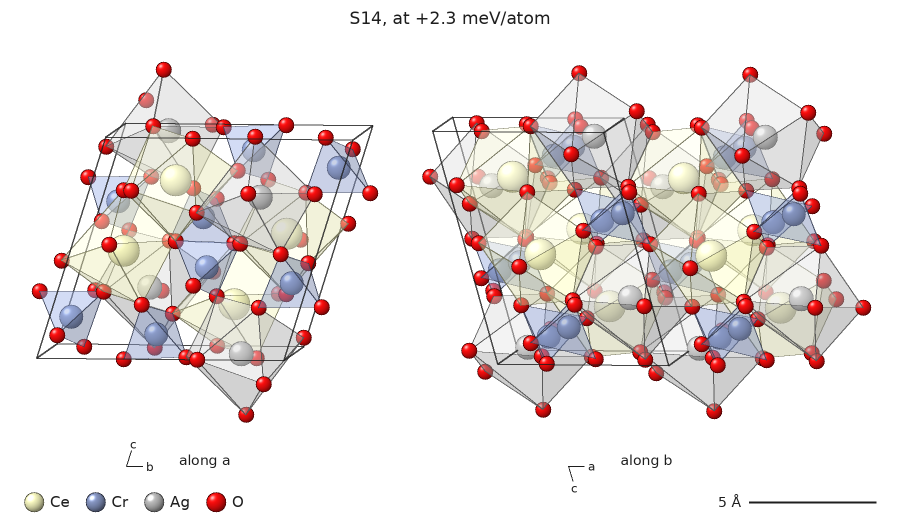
S14, at +2.3 meV/atom, seen along a (left) and along b (right), with its conventional cell outlined. Polyhedra are drawn round Ce, Cr and Ag.

S15, with 48 atoms in the cell that was calculated:
P-1; a 6.955, b 9.948, c 10.023, α 70.3, β 71.2, γ 83.1
Ce 2i 0.588 0.689 0.972
Ce 2i 0.841 0.181 0.228
Cr 2i 0.216 0.943 0.089
Cr 2i 0.031 0.562 0.152
Cr 2i 0.283 0.065 0.403
Cr 2i 0.538 0.564 0.660
Ag 2i 0.651 0.804 0.293
Ag 2i 0.100 0.683 0.470
O 2i 0.709 0.960 0.427
O 2i 0.538 0.534 0.839
O 2i 0.430 0.857 0.110
O 2i 0.811 0.634 0.138
O 2i 0.187 0.109 0.108
O 2i 0.062 0.395 0.140
O 2i 0.298 0.909 0.383
O 2i 0.789 0.043 0.078
O 2i 0.028 0.850 0.216
O 2i 0.216 0.664 0.011
O 2i 0.065 0.144 0.386
O 2i 0.474 0.166 0.264
O 2i 0.046 0.555 0.311
O 2i 0.323 0.651 0.640
O 2i 0.554 0.408 0.636
O 2i 0.730 0.659 0.538
Ce has 8 O at 2.42–2.52 Å; Cr has 4 O at 1.61–1.72 Å; Ag has 8 O at 2.46–2.69 Å.
Volume 12.87 Å³/atom. Energy +2.6 meV/atom.
By those neighbours, the Ce polyhedra share edges with one another and form chains; no two Cr share an anion; the Ag polyhedra share edges with one another and form chains. All the bonds between cations and anions together form a three-dimensional network.

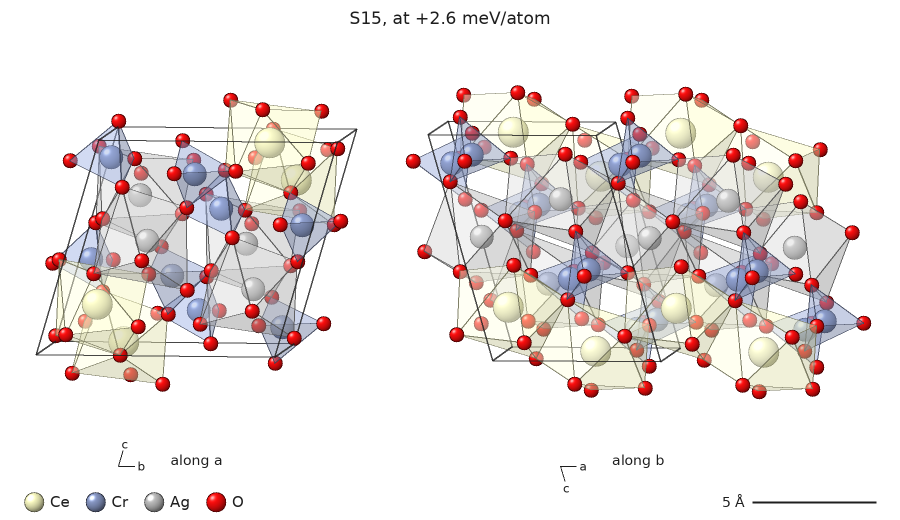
S15, at +2.6 meV/atom, seen along a (left) and along b (right), with its conventional cell outlined. Polyhedra are drawn round Ce, Cr and Ag.

S16, with 48 atoms in the cell that was calculated:
P1; a 6.917, b 10.023, c 10.024, α 92.5, β 108.6, γ 108.6
Ce 0.985 0.171 0.568
Ce 0.476 0.792 0.937
Ce 0.481 0.179 0.059
Ce 0.491 0.308 0.440
Cr 0.493 0.426 0.817
Cr 0.987 0.546 0.686
Cr 0.977 0.919 0.810
Cr 0.485 0.050 0.691
Cr 0.987 0.423 0.320
Cr 0.485 0.549 0.186
Cr 0.478 0.930 0.308
Cr 0.985 0.054 0.190
Ag 0.484 0.675 0.558
Ag 0.991 0.308 0.940
Ag 0.988 0.671 0.069
Ag 0.977 0.793 0.438
O 0.584 0.585 0.913
O 0.721 0.843 0.797
O 0.874 0.377 0.586
O 0.742 0.130 0.711
O 0.631 0.329 0.904
O 0.517 0.444 0.660
O 0.843 0.637 0.604
O 0.972 0.530 0.843
O 0.092 0.079 0.911
O 0.233 0.338 0.789
O 0.388 0.896 0.594
O 0.248 0.634 0.711
O 0.115 0.819 0.885
O 0.986 0.944 0.649
O 0.347 0.151 0.604
O 0.467 0.025 0.853
O 0.074 0.578 0.414
O 0.228 0.856 0.297
O 0.383 0.389 0.086
O 0.250 0.141 0.213
O 0.131 0.324 0.411
O 0.015 0.443 0.168
O 0.349 0.650 0.103
O 0.469 0.525 0.346
O 0.600 0.094 0.413
O 0.718 0.333 0.288
O 0.874 0.896 0.090
O 0.739 0.628 0.206
O 0.612 0.831 0.381
O 0.485 0.952 0.141
O 0.845 0.152 0.113
O 0.968 0.033 0.348
Ce has 8 O at 2.43–2.54 Å; Cr has 4 O at 1.61–1.73 Å; Ag has 8 O at 2.47–2.64 Å.
Volume 12.84 Å³/atom. Energy +3.1 meV/atom.
By those neighbours, the Ce polyhedra share edges with one another and form chains; no two Cr share an anion; the Ag polyhedra share edges with one another and form chains. All the bonds between cations and anions together form a three-dimensional network.

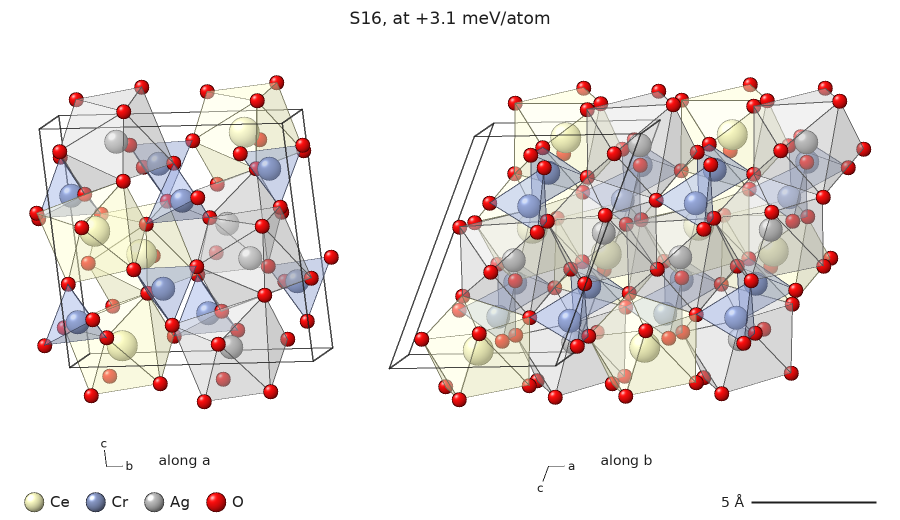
S16, at +3.1 meV/atom, seen along a (left) and along b (right), with its conventional cell outlined. Polyhedra are drawn round Ce, Cr and Ag.

S17, with 48 atoms in the cell that was calculated:
P1; a 6.898, b 10.012, c 10.037, α 92.3, β 108.5, γ 108.3
Ce 0.750 0.810 0.198
Ce 0.753 0.197 0.320
Ce 0.758 0.319 0.707
Ce 0.255 0.814 0.703
Cr 0.749 0.563 0.454
Cr 0.750 0.440 0.073
Cr 0.756 0.070 0.950
Cr 0.759 0.947 0.577
Cr 0.260 0.569 0.952
Cr 0.253 0.444 0.577
Cr 0.247 0.064 0.445
Cr 0.258 0.936 0.079
Ag 0.259 0.193 0.832
Ag 0.246 0.685 0.322
Ag 0.755 0.690 0.829
Ag 0.256 0.323 0.196
O 0.757 0.396 0.475
O 0.390 0.135 0.347
O 0.731 0.601 0.058
O 0.110 0.855 0.173
O 0.866 0.661 0.614
O 0.498 0.550 0.383
O 0.651 0.343 0.912
O 0.004 0.460 0.151
O 0.252 0.903 0.471
O 0.879 0.645 0.352
O 0.240 0.091 0.058
O 0.614 0.354 0.174
O 0.847 0.169 0.106
O 0.496 0.044 0.860
O 0.661 0.847 0.421
O 0.015 0.960 0.658
O 0.281 0.413 0.967
O 0.897 0.154 0.853
O 0.237 0.604 0.559
O 0.614 0.873 0.673
O 0.366 0.664 0.115
O 0.998 0.542 0.867
O 0.139 0.344 0.418
O 0.510 0.458 0.654
O 0.775 0.912 0.977
O 0.398 0.659 0.855
O 0.748 0.111 0.551
O 0.116 0.366 0.677
O 0.357 0.165 0.601
O 0.984 0.044 0.356
O 0.168 0.840 0.920
O 0.526 0.964 0.169
Ce has 8 O at 2.41–2.55 Å; Cr has 4 O at 1.61–1.71 Å; Ag has 8 O at 2.47–2.67 Å.
Volume 12.84 Å³/atom. Energy +3.2 meV/atom.
By those neighbours, the Ce polyhedra share edges with one another and form isolated groups; no two Cr share an anion; the Ag polyhedra share edges with one another and form isolated groups. All the bonds between cations and anions together form a three-dimensional network.

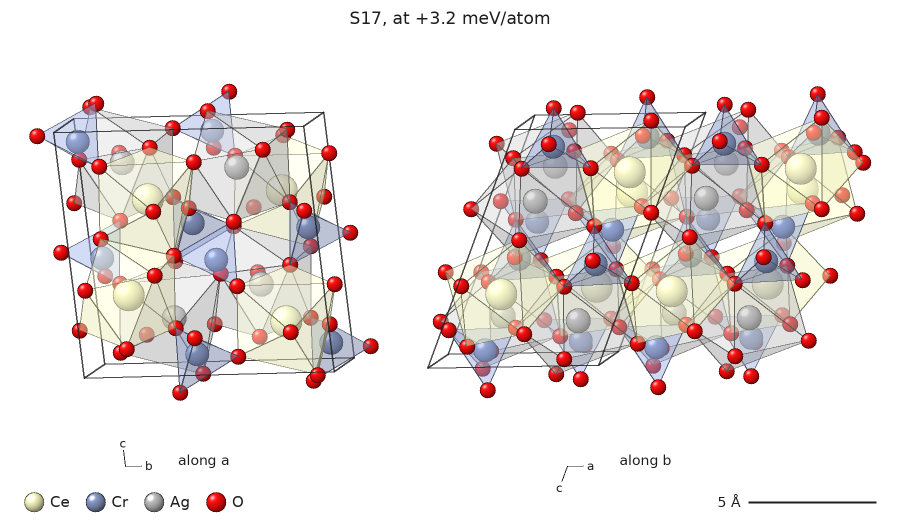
S17, at +3.2 meV/atom, seen along a (left) and along b (right), with its conventional cell outlined. Polyhedra are drawn round Ce, Cr and Ag.

S18, with 48 atoms in the cell that was calculated:
P-1; a 6.933, b 9.962, c 10.002, α 70.0, β 83.0, γ 71.9
Ce 2i 0.341 0.227 0.680
Ce 2i 0.911 0.027 0.809
Cr 2i 0.780 0.403 0.561
Cr 2i 0.717 0.089 0.438
Cr 2i 0.533 0.152 0.064
Cr 2i 0.967 0.340 0.934
Ag 2i 0.156 0.287 0.302
Ag 2i 0.601 0.465 0.181
O 2i 0.683 0.505 0.402
O 2i 0.933 0.523 0.140
O 2i 0.817 0.991 0.596
O 2i 0.563 0.992 0.845
O 2i 0.737 0.515 0.652
O 2i 0.026 0.332 0.540
O 2i 0.777 0.977 0.333
O 2i 0.471 0.163 0.462
O 2i 0.426 0.249 0.910
O 2i 0.682 0.259 0.652
O 2i 0.056 0.237 0.097
O 2i 0.816 0.224 0.359
O 2i 0.495 0.260 0.159
O 2i 0.783 0.079 0.033
O 2i 0.036 0.225 0.831
O 2i 0.723 0.409 0.945
Ce has 8 O at 2.41–2.53 Å; Cr has 4 O at 1.61–1.72 Å; Ag has 8 O at 2.46–2.70 Å.
Volume 12.85 Å³/atom. Energy +3.2 meV/atom.
By those neighbours, the Ce polyhedra share edges with one another and form chains; no two Cr share an anion; the Ag polyhedra share edges with one another and form chains. All the bonds between cations and anions together form a three-dimensional network.

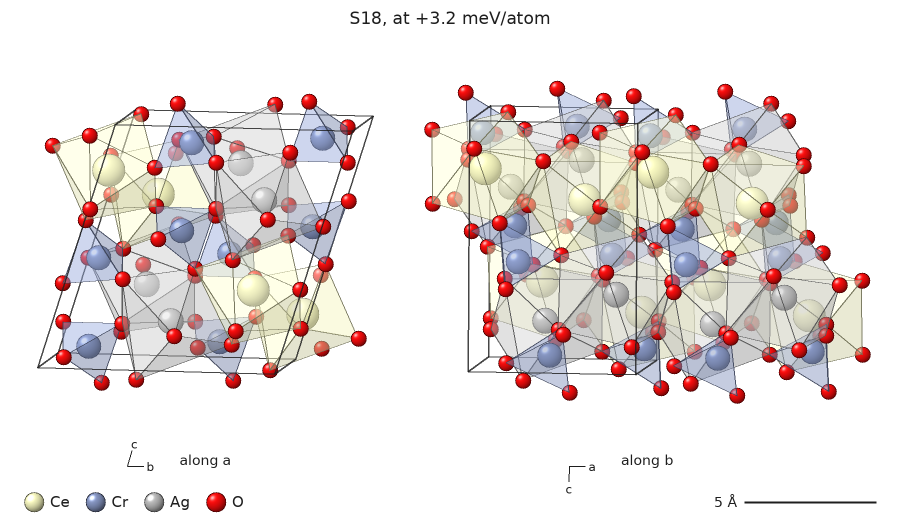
S18, at +3.2 meV/atom, seen along a (left) and along b (right), with its conventional cell outlined. Polyhedra are drawn round Ce, Cr and Ag.

S19, with 48 atoms in the cell that was calculated:
Cc; a 13.560, b 14.042, c 8.510, α 90.0, β 126.8, γ 90.0
Ce 4a 0.464 0.794 0.786
Ce 4a 0.794 0.045 0.736
Cr 4a 0.709 0.788 0.801
Cr 4a 0.516 0.463 0.174
Cr 4a 0.232 0.195 0.306
Cr 4a 0.545 0.956 0.215
Ag 4a 0.295 0.944 0.241
Ag 4a 0.466 0.293 0.780
O 4a 0.298 0.110 0.261
O 4a 0.451 0.621 0.733
O 4a 0.159 0.019 0.848
O 4a 0.589 0.716 0.115
O 4a 0.494 0.563 0.469
O 4a 0.233 0.172 0.494
O 4a 0.751 0.872 0.719
O 4a 0.316 0.204 0.915
O 4a 0.927 0.059 0.113
O 4a 0.689 0.832 0.961
O 4a 0.572 0.746 0.629
O 4a 0.323 0.289 0.352
O 4a 0.489 0.126 0.775
O 4a 0.690 0.018 0.900
O 4a 0.559 0.080 0.544
O 4a 0.459 0.052 0.140
Ce has 9 O at 2.41–2.67 Å; Cr has 4 O at 1.61–1.72 Å; Ag has 5 or 6 O at 2.34–2.75 Å.
Volume 13.52 Å³/atom. Energy +3.3 meV/atom.
By those neighbours, the Ce polyhedra share corners and edges with one another and form a three-dimensional network; no two Cr share an anion; the Ag polyhedra share corners with one another and form isolated groups. All the bonds between cations and anions together form a three-dimensional network.

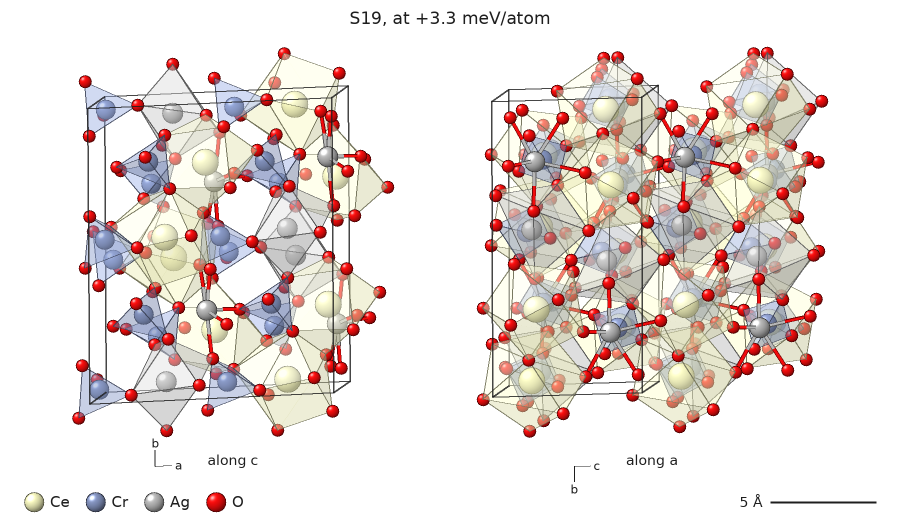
S19, at +3.3 meV/atom, seen along c (left) and along a (right), with its conventional cell outlined. Polyhedra are drawn round Ce, Cr and Ag where four to nine neighbours enclose it.

S20, with 48 atoms in the cell that was calculated:
P1; a 6.923, b 10.018, c 10.025, α 69.4, β 82.8, γ 71.7
Ce 0.161 0.289 0.802
Ce 0.851 0.714 0.182
Ce 0.906 0.022 0.325
Ce 0.342 0.226 0.190
Cr 0.029 0.655 0.556
Cr 0.968 0.336 0.437
Cr 0.785 0.400 0.065
Cr 0.216 0.600 0.932
Cr 0.528 0.158 0.562
Cr 0.477 0.842 0.434
Cr 0.284 0.911 0.062
Cr 0.716 0.098 0.942
Ag 0.406 0.532 0.312
Ag 0.592 0.474 0.679
Ag 0.094 0.964 0.691
Ag 0.660 0.783 0.807
O 0.935 0.760 0.387
O 0.183 0.773 0.135
O 0.064 0.245 0.597
O 0.828 0.229 0.867
O 0.978 0.771 0.644
O 0.272 0.584 0.539
O 0.036 0.220 0.337
O 0.725 0.400 0.453
O 0.681 0.494 0.913
O 0.933 0.514 0.645
O 0.306 0.492 0.094
O 0.056 0.480 0.350
O 0.744 0.512 0.158
O 0.036 0.329 0.035
O 0.259 0.492 0.832
O 0.968 0.679 0.953
O 0.429 0.259 0.402
O 0.690 0.256 0.157
O 0.576 0.752 0.590
O 0.326 0.730 0.858
O 0.473 0.266 0.664
O 0.777 0.084 0.539
O 0.540 0.729 0.338
O 0.229 0.906 0.455
O 0.196 0.015 0.902
O 0.429 0.023 0.639
O 0.812 0.987 0.104
O 0.564 0.992 0.345
O 0.218 0.021 0.165
O 0.531 0.842 0.048
O 0.757 0.996 0.842
O 0.464 0.179 0.964
Ce has 8 O at 2.41–2.56 Å; Cr has 4 O at 1.60–1.72 Å; Ag has 8 O at 2.46–2.70 Å.
Volume 12.87 Å³/atom. Energy +3.3 meV/atom.

S21, with 48 atoms in the cell that was calculated:
P-1; a 6.948, b 9.988, c 10.033, α 69.2, β 71.2, γ 82.4
Ce 2i 0.287 0.564 0.401
Ce 2i 0.026 0.071 0.160
Cr 2i 0.844 0.694 0.221
Cr 2i 0.904 0.812 0.532
Cr 2i 0.661 0.318 0.283
Cr 2i 0.405 0.812 0.029
Ag 2i 0.465 0.943 0.349
Ag 2i 0.777 0.560 0.910
O 2i 0.942 0.858 0.113
O 2i 0.693 0.114 0.111
O 2i 0.800 0.655 0.629
O 2i 0.060 0.396 0.636
O 2i 0.891 0.601 0.112
O 2i 0.597 0.715 0.290
O 2i 0.858 0.911 0.642
O 2i 0.150 0.784 0.461
O 2i 0.567 0.161 0.380
O 2i 0.815 0.901 0.389
O 2i 0.598 0.421 0.399
O 2i 0.910 0.296 0.208
O 2i 0.337 0.912 0.138
O 2i 0.315 0.650 0.134
O 2i 0.561 0.399 0.149
O 2i 0.654 0.798 0.961
Ce has 8 O at 2.43–2.52 Å; Cr has 4 O at 1.61–1.72 Å; Ag has 8 O at 2.48–2.67 Å.
Volume 12.83 Å³/atom. Energy +3.4 meV/atom.

S22, with 48 atoms in the cell that was calculated:
Cc; a 13.304, b 14.400, c 8.304, α 90.0, β 126.7, γ 90.0
Ce 4a 0.455 0.048 0.257
Ce 4a 0.294 0.792 0.229
Cr 4a 0.527 0.792 0.196
Cr 4a 0.216 0.958 0.790
Cr 4a 0.546 0.709 0.710
Cr 4a 0.712 0.961 0.804
Ag 4a 0.955 0.958 0.773
Ag 4a 0.794 0.803 0.233
O 4a 0.482 0.632 0.766
O 4a 0.270 0.118 0.210
O 4a 0.071 0.017 0.117
O 4a 0.690 0.737 0.898
O 4a 0.232 0.079 0.492
O 4a 0.566 0.668 0.545
O 4a 0.478 0.877 0.271
O 4a 0.429 0.707 0.143
O 4a 0.314 0.051 0.871
O 4a 0.515 0.821 0.994
O 4a 0.673 0.763 0.374
O 4a 0.451 0.803 0.602
O 4a 0.773 0.123 0.249
O 4a 0.565 0.009 0.109
O 4a 0.687 0.075 0.465
O 4a 0.805 0.050 0.896
Ce has 9 O at 2.46–2.92 Å; Cr has 4 O at 1.61–1.70 Å; Ag has 7 O at 2.44–2.75 Å.
Volume 13.29 Å³/atom. Energy +3.7 meV/atom.

S23, with 36 atoms in the cell that was calculated:
P1; a 6.887, b 6.947, c 11.429, α 99.2, β 99.4, γ 117.2
Ce 0.577 0.416 0.496
Ce 0.664 0.003 0.675
Ce 0.916 0.749 0.160
Cr 0.499 0.837 0.337
Cr 0.414 0.257 0.168
Cr 0.834 0.170 0.001
Cr 0.743 0.581 0.829
Cr 0.156 0.493 0.661
Cr 0.086 0.920 0.502
Ag 0.996 0.332 0.326
Ag 0.248 0.086 0.843
Ag 0.331 0.671 0.997
O 0.339 0.344 0.055
O 0.339 0.328 0.293
O 0.221 0.720 0.293
O 0.620 0.112 0.373
O 0.587 0.757 0.223
O 0.571 0.761 0.464
O 0.286 0.977 0.125
O 0.697 0.387 0.209
O 0.668 0.661 0.704
O 0.670 0.660 0.952
O 0.560 0.052 0.960
O 0.953 0.448 0.043
O 0.909 0.096 0.876
O 0.911 0.081 0.117
O 0.617 0.304 0.790
O 0.015 0.693 0.868
O 0.015 0.989 0.377
O 0.998 0.000 0.614
O 0.866 0.360 0.620
O 0.284 0.771 0.700
O 0.238 0.414 0.542
O 0.232 0.416 0.777
O 0.959 0.643 0.465
O 0.373 0.053 0.545
Ce has 8 O at 2.41–2.54 Å; Cr has 4 O at 1.61–1.71 Å; Ag has 8 O at 2.45–2.69 Å.
Volume 12.84 Å³/atom. Energy +3.7 meV/atom.

S24, with 48 atoms in the cell that was calculated:
P-1; a 8.354, b 9.666, c 9.929, α 92.3, β 112.5, γ 115.3
Ce 2i 0.720 0.080 0.734
Ce 2i 0.778 0.006 0.165
Cr 2i 0.195 0.238 0.059
Cr 2i 0.328 0.690 0.046
Cr 2i 0.194 0.741 0.585
Cr 2i 0.294 0.170 0.501
Ag 2i 0.760 0.506 0.657
Ag 2i 0.744 0.591 0.253
O 2i 0.743 0.334 0.816
O 2i 0.171 0.556 0.892
O 2i 0.549 0.709 0.100
O 2i 0.745 0.908 0.912
O 2i 0.090 0.207 0.871
O 2i 0.028 0.222 0.113
O 2i 0.385 0.409 0.143
O 2i 0.366 0.873 0.029
O 2i 0.801 0.891 0.382
O 2i 0.126 0.073 0.324
O 2i 0.466 0.118 0.519
O 2i 0.755 0.403 0.403
O 2i 0.120 0.760 0.410
O 2i 0.027 0.719 0.644
O 2i 0.387 0.913 0.705
O 2i 0.384 0.360 0.527
Ce has 9 or 10 O at 2.44–2.80 Å; Cr has 4 O at 1.61–1.69 Å; Ag has 6 or 7 O at 2.33–2.88 Å (uncounted ones from 2.89).
Volume 13.53 Å³/atom. Energy +3.7 meV/atom.

S25, with 48 atoms in the cell that was calculated:
P1; a 6.917, b 9.960, c 10.021, α 70.0, β 82.9, γ 71.9
Ce 0.340 0.229 0.681
Ce 0.909 0.028 0.810
Ce 0.595 0.469 0.186
Ce 0.092 0.967 0.198
Cr 0.779 0.406 0.561
Cr 0.720 0.092 0.437
Cr 0.536 0.153 0.062
Cr 0.967 0.343 0.935
Cr 0.281 0.914 0.563
Cr 0.224 0.593 0.436
Cr 0.034 0.654 0.064
Cr 0.462 0.851 0.935
Ag 0.157 0.282 0.309
Ag 0.652 0.778 0.324
Ag 0.850 0.715 0.685
Ag 0.407 0.537 0.806
O 0.675 0.501 0.404
O 0.926 0.519 0.140
O 0.825 0.996 0.593
O 0.564 0.992 0.845
O 0.734 0.518 0.654
O 0.026 0.338 0.539
O 0.775 0.979 0.339
O 0.475 0.162 0.464
O 0.439 0.253 0.905
O 0.684 0.260 0.652
O 0.060 0.237 0.094
O 0.811 0.233 0.348
O 0.494 0.261 0.162
O 0.789 0.077 0.038
O 0.026 0.233 0.830
O 0.721 0.420 0.957
O 0.187 0.009 0.401
O 0.431 0.018 0.140
O 0.313 0.493 0.599
O 0.074 0.475 0.863
O 0.214 0.030 0.665
O 0.525 0.846 0.550
O 0.289 0.476 0.341
O 0.980 0.660 0.449
O 0.941 0.760 0.904
O 0.184 0.776 0.642
O 0.563 0.745 0.090
O 0.317 0.736 0.350
O 0.987 0.764 0.162
O 0.282 0.581 0.047
O 0.496 0.745 0.840
O 0.213 0.928 0.965
Ce has 8 O at 2.41–2.54 Å; Cr has 4 O at 1.60–1.73 Å; Ag has 8 O at 2.45–2.73 Å.
Volume 12.84 Å³/atom. Energy +3.8 meV/atom.

S26, with 48 atoms in the cell that was calculated:
P1; a 6.908, b 9.970, c 10.069, α 69.6, β 71.6, γ 82.6
Ce 0.212 0.437 0.593
Ce 0.965 0.934 0.351
Ce 0.476 0.934 0.840
Ce 0.527 0.070 0.155
Cr 0.350 0.693 0.218
Cr 0.651 0.312 0.778
Cr 0.584 0.189 0.470
Cr 0.408 0.811 0.530
Cr 0.845 0.682 0.721
Cr 0.149 0.308 0.286
Cr 0.092 0.185 0.975
Cr 0.908 0.819 0.029
Ag 0.788 0.558 0.403
Ag 0.028 0.064 0.657
Ag 0.714 0.443 0.093
Ag 0.277 0.562 0.912
O 0.850 0.708 0.546
O 0.433 0.391 0.756
O 0.155 0.295 0.454
O 0.561 0.352 0.484
O 0.167 0.591 0.350
O 0.422 0.651 0.516
O 0.565 0.621 0.239
O 0.842 0.411 0.653
O 0.081 0.215 0.807
O 0.189 0.890 0.515
O 0.918 0.796 0.198
O 0.312 0.858 0.238
O 0.399 0.093 0.609
O 0.673 0.154 0.757
O 0.801 0.103 0.487
O 0.596 0.911 0.390
O 0.349 0.714 0.048
O 0.934 0.382 0.263
O 0.652 0.287 0.950
O 0.086 0.339 0.996
O 0.654 0.588 0.842
O 0.921 0.663 0.010
O 0.060 0.594 0.744
O 0.334 0.405 0.158
O 0.569 0.204 0.306
O 0.685 0.909 0.009
O 0.427 0.796 0.693
O 0.818 0.844 0.740
O 0.899 0.089 0.112
O 0.183 0.139 0.269
O 0.314 0.095 0.989
O 0.102 0.914 0.902
Ce has 8 O at 2.42–2.51 Å; Cr has 4 O at 1.60–1.73 Å; Ag has 8 O at 2.48–2.66 Å.
Volume 12.85 Å³/atom. Energy +3.9 meV/atom.

S27, with 48 atoms in the cell that was calculated:
C2; a 16.103, b 11.838, c 7.217, α 90.0, β 116.3, γ 90.0
Ce 2b 0.000 0.309 0.500
Ce 4c 0.133 0.562 0.378
Ce 2a 0.000 0.817 0.000
Cr 2a 0.000 0.320 0.000
Cr 4c 0.879 0.562 0.131
Cr 4c 0.748 0.313 0.250
Cr 4c 0.623 0.564 0.372
Cr 2b 0.000 0.806 0.500
Ag 4c 0.251 0.313 0.248
Ag 4c 0.624 0.564 0.874
O 4c 0.778 0.391 0.459
O 4c 0.972 0.637 0.159
O 4c 0.968 0.396 0.777
O 4c 0.793 0.643 0.097
O 4c 0.592 0.484 0.163
O 4c 0.906 0.486 0.349
O 4c 0.910 0.727 0.472
O 4c 0.087 0.242 0.025
O 4c 0.719 0.391 0.046
O 4c 0.035 0.147 0.344
O 4c 0.848 0.485 0.920
O 4c 0.654 0.489 0.579
O 4c 0.154 0.734 0.214
O 4c 0.840 0.239 0.280
O 4c 0.970 0.882 0.288
O 4c 0.283 0.638 0.600
Ce has 8 O at 2.41–2.55 Å; Cr has 4 O at 1.61–1.71 Å; Ag has 8 O at 2.52–2.64 Å.
Volume 12.84 Å³/atom. Energy +4.1 meV/atom.

S28, with 48 atoms in the cell that was calculated:
P1; a 6.928, b 10.000, c 10.024, α 69.5, β 82.5, γ 71.7
Ce 0.737 0.790 0.808
Ce 0.421 0.227 0.186
Ce 0.988 0.029 0.318
Ce 0.933 0.713 0.192
Cr 0.110 0.658 0.559
Cr 0.053 0.338 0.436
Cr 0.371 0.905 0.067
Cr 0.804 0.094 0.942
Cr 0.608 0.158 0.563
Cr 0.553 0.844 0.437
Cr 0.863 0.406 0.062
Cr 0.294 0.603 0.933
Ag 0.486 0.528 0.324
Ag 0.679 0.464 0.685
Ag 0.172 0.976 0.687
Ag 0.244 0.284 0.803
O 0.019 0.766 0.391
O 0.765 0.262 0.150
O 0.146 0.248 0.593
O 0.406 0.735 0.856
O 0.044 0.770 0.658
O 0.354 0.590 0.546
O 0.120 0.219 0.336
O 0.810 0.406 0.451
O 0.277 0.000 0.913
O 0.011 0.521 0.633
O 0.900 0.983 0.106
O 0.146 0.482 0.346
O 0.309 0.019 0.168
O 0.623 0.831 0.042
O 0.848 0.991 0.839
O 0.557 0.170 0.966
O 0.507 0.255 0.404
O 0.271 0.767 0.146
O 0.654 0.751 0.594
O 0.910 0.226 0.870
O 0.567 0.267 0.658
O 0.855 0.082 0.537
O 0.615 0.733 0.340
O 0.306 0.907 0.459
O 0.768 0.511 0.904
O 0.514 0.016 0.653
O 0.387 0.496 0.093
O 0.641 0.992 0.349
O 0.818 0.514 0.160
O 0.109 0.336 0.041
O 0.334 0.497 0.837
O 0.041 0.682 0.958
Ce has 8 O at 2.42–2.56 Å; Cr has 4 O at 1.61–1.73 Å; Ag has 8 O at 2.44–2.65 Å.
Volume 12.87 Å³/atom. Energy +4.1 meV/atom.

S29, with 36 atoms in the cell that was calculated:
P1; a 6.916, b 7.252, c 9.950, α 110.7, β 97.0, γ 90.1
Ce 0.832 0.920 0.328
Ce 0.331 0.661 0.331
Ce 0.672 0.338 0.680
Cr 0.337 0.164 0.337
Cr 0.834 0.421 0.337
Cr 0.668 0.830 0.661
Cr 0.165 0.083 0.662
Cr 0.999 0.502 0.003
Cr 0.498 0.750 0.005
Ag 0.494 0.245 0.994
Ag 0.996 0.000 0.994
Ag 0.175 0.589 0.680
O 0.842 0.443 0.507
O 0.611 0.443 0.270
O 0.936 0.728 0.096
O 0.852 0.335 0.014
O 0.563 0.144 0.415
O 0.337 0.139 0.170
O 0.977 0.606 0.329
O 0.901 0.198 0.248
O 0.170 0.111 0.831
O 0.936 0.111 0.586
O 0.269 0.389 0.421
O 0.190 0.981 0.342
O 0.889 0.803 0.720
O 0.640 0.808 0.483
O 0.317 0.251 0.650
O 0.229 0.857 0.574
O 0.526 0.773 0.186
O 0.276 0.782 0.947
O 0.608 0.056 0.755
O 0.529 0.651 0.672
O 0.222 0.474 0.077
O 0.980 0.475 0.827
O 0.641 0.921 0.994
O 0.560 0.526 0.906
Ce has 8 O at 2.41–2.52 Å; Cr has 4 O at 1.60–1.73 Å; Ag has 8 O at 2.45–2.72 Å.
Volume 12.86 Å³/atom. Energy +4.1 meV/atom.

S30, with 24 atoms in the cell that was calculated:
P-1; a 6.598, b 6.786, c 7.246, α 87.6, β 87.0, γ 76.6
Ce 2i 0.617 0.233 0.329
Cr 2i 0.877 0.794 0.666
Cr 2i 0.614 0.700 0.170
Ag 2i 0.897 0.265 0.844
O 2i 0.929 0.277 0.489
O 2i 0.986 0.885 0.832
O 2i 0.780 0.492 0.112
O 2i 0.765 0.610 0.737
O 2i 0.732 0.879 0.215
O 2i 0.677 0.967 0.584
O 2i 0.499 0.626 0.363
O 2i 0.444 0.777 0.008
Ce has 10 O at 2.48–2.77 Å; Cr has 4 O at 1.63–1.67 Å; Ag has 7 O at 2.41–2.61 Å.
Volume 13.13 Å³/atom. Energy +4.2 meV/atom.

S31, with 48 atoms in the cell that was calculated:
P1; a 6.898, b 10.012, c 10.014, α 69.7, β 72.1, γ 83.0
Ce 0.149 0.812 0.288
Ce 0.094 0.688 0.971
Ce 0.907 0.309 0.037
Ce 0.658 0.822 0.770
Cr 0.969 0.442 0.343
Cr 0.030 0.565 0.663
Cr 0.221 0.939 0.595
Cr 0.781 0.067 0.401
Cr 0.466 0.439 0.847
Cr 0.532 0.568 0.152
Cr 0.714 0.938 0.091
Cr 0.277 0.059 0.907
Ag 0.594 0.683 0.469
Ag 0.407 0.316 0.531
Ag 0.839 0.200 0.712
Ag 0.340 0.188 0.224
O 0.063 0.611 0.235
O 0.810 0.859 0.231
O 0.942 0.403 0.764
O 0.170 0.130 0.776
O 0.023 0.344 0.232
O 0.725 0.457 0.413
O 0.962 0.666 0.776
O 0.274 0.553 0.596
O 0.323 0.093 0.505
O 0.073 0.370 0.478
O 0.688 0.905 0.504
O 0.936 0.647 0.521
O 0.267 0.846 0.480
O 0.974 0.961 0.662
O 0.744 0.159 0.511
O 0.027 0.044 0.320
O 0.565 0.598 0.745
O 0.315 0.846 0.741
O 0.473 0.664 0.264
O 0.678 0.155 0.264
O 0.506 0.342 0.741
O 0.212 0.464 0.925
O 0.783 0.538 0.083
O 0.428 0.415 0.243
O 0.810 0.097 0.997
O 0.575 0.361 0.981
O 0.182 0.896 0.020
O 0.441 0.658 0.005
O 0.780 0.838 0.976
O 0.467 0.954 0.156
O 0.223 0.164 0.011
O 0.524 0.039 0.832
Ce has 8 O at 2.43–2.53 Å; Cr has 4 O at 1.60–1.73 Å; Ag has 8 O at 2.44–2.69 Å.
Volume 12.85 Å³/atom. Energy +4.2 meV/atom.

S39, with 24 atoms in the cell that was calculated:
P-1; a 6.539, b 7.101, c 7.287, α 80.8, β 82.8, γ 87.2
Ce 2i 0.852 0.197 0.808
Cr 2i 0.637 0.817 0.218
Cr 2i 0.915 0.292 0.291
Ag 2i 0.584 0.683 0.719
O 2i 0.960 0.912 0.675
O 2i 0.823 0.895 0.046
O 2i 0.504 0.646 0.162
O 2i 0.237 0.258 0.603
O 2i 0.226 0.680 0.511
O 2i 0.234 0.715 0.875
O 2i 0.541 0.017 0.746
O 2i 0.919 0.532 0.776
Ce has 9 O at 2.41–2.78 Å; Cr has 4 O at 1.63–1.68 Å; Ag has 5 O at 2.41–2.47 Å.
Volume 13.80 Å³/atom. Energy +5.2 meV/atom.
By those neighbours, the Ce polyhedra share edges with one another and form isolated groups; no two Cr share an anion; no two Ag share an anion. All the bonds between cations and anions together form a three-dimensional network.

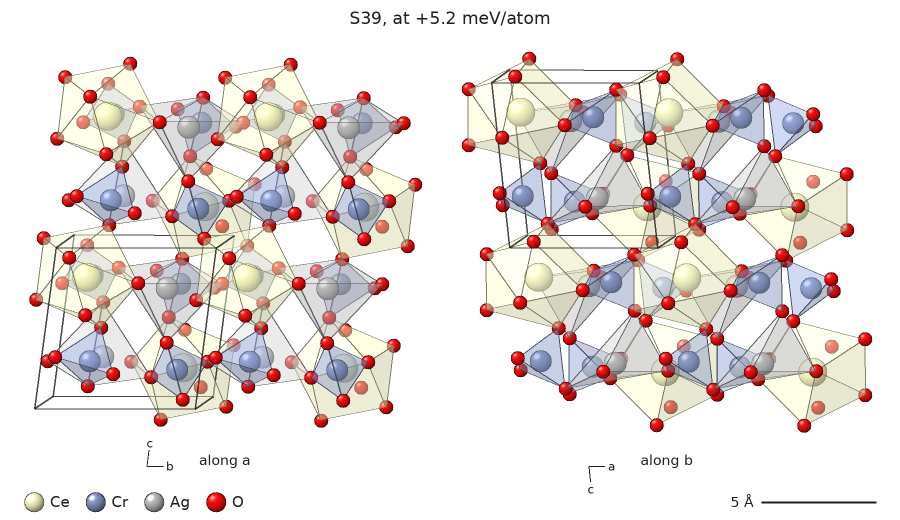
S39, at +5.2 meV/atom, seen along a (left) and along b (right), with its conventional cell outlined. Polyhedra are drawn round Ce, Cr and Ag.

The lowest state's formation energy from the elements is -1.959 eV per atom. It lies at +31.5 meV/atom against the lowest mixture of the competing phases that were tried. At 0 K in this potential, CeCr2AgO8 is unstable against decomposition into CeO2, Cr2Ag2O7, Cr3AgO8 and O2. In this potential, at 100, 200, 300 and 450 K CeCr2AgO8 is unstable, and would split into CeO2, Cr2Ag2O7, Cr3AgO8 and O2 gas; at 600, 750 and 900 K it is unstable, and would split into CeO2, Cr2O3, CrAgO2 and O2 gas.
